# Compression and biaxial strain: Ta3Al5Te12N2, polymorph S1

The nominal charges in Ta3Al5Te12N2 are Ta +5, Al +3, Te -2 and N -3.

## Compression and biaxial strain of Ta3Al5Te12N2, polymorph S1

The elastic constants hold for small strains. These calculations go further, to see how the crystal stiffens under pressure, which of its bonds give way, and what it would cost to hold it to a substrate. They also follow its gap.

The values are for this polymorph's structure S2.

### The set-up

The settings and the unstrained structure are those of the elastic constants: VASP with plane waves up to 600 eV and r²SCAN+rVV10, in a cell of 44 atoms with a 3×2×2 k-mesh. There is no spin polarisation or spin–orbit coupling. Normal stresses first have the finite basis's offset taken off, which the strained cells put at 0.035 GPa, with tension positive, times the unstrained volume over the cell's own. The unstrained cell keeps a stress of -0.016 -0.003 -0.001 0.000 0.000 0.000 GPa, with tension positive and in the order xx, yy, zz, yz, xz, xy. All pressures, stresses and energies here are counted from the unstrained cell's. A gap is the least over the k-mesh and the two k-points at which an earlier k-mesh had its band edges, so an edge that moved elsewhere, or to another k-point that was equivalent before the strain, would be missed. The k-points are in the calculated cell's reciprocal vectors. A relaxation starts from a guess in the open learned potential PET-OMat, as far as that stays near the start, and DFT takes it to forces under 10 meV/Å, or 20 after eight points. One that doesn't get there may end by repeating its best geometry. For each point the listings have VASP's last cycle, its energy in eV and its stress, and then the largest force. The stress is in kbar, in the order xx, yy, zz, xy, yz, zx, and is positive in compression, so a tenth of the mean of the first three is a pressure in GPa. The unstrained cell's last point was:

```
DAV:  14    -0.103622894759E+04   -0.13824E-09   -0.27530E-10  1600   0.685E-05
   1 F= -.10362289E+04 E0= -.10362289E+04  d E =-.150513E-08
  in kB      -0.18864    -0.31790    -0.34383     0.00293    -0.00153    -0.00208
```

The levels, in eV, are:

```
on the mesh  k = 0.0000 0.5000 0.5000  highest filled 4.6124  lowest empty 4.9331
on the mesh  k = 0.0000 0.0000 0.0000  highest filled 4.5793  lowest empty 4.8410
at an edge   k = 0.0000 0.5000 0.5000  highest filled 4.6125  lowest empty 4.9330
at an edge   k = 0.0000 0.0000 0.0000  highest filled 4.5794  lowest empty 4.8410
```

The gap is 4.8410 − 4.6125 = 0.2285 eV.

### Under pressure

At each pressure the cell and the atoms relax to the least enthalpy, E + PV. The cell keeps its atoms and whatever symmetry it has, so a transition that needs a larger or less symmetric one would not show. Space groups are those found within 0.01 Å.

At a target of 0.50 GPa the points were:

```
point 1
DAV:  11    -0.103607161569E+04   -0.80716E-07   -0.10085E-05  3104   0.115E-02
   1 F= -.10360716E+04 E0= -.10360716E+04  d E =-.133400E-04
  in kB       3.30365     5.65441     6.26418    -0.36217     0.48551     0.44329
  largest force 305.9 meV/Å
point 2
DAV:  13    -0.103613112013E+04    0.10454E-05   -0.30206E-06  1968   0.847E-03
   1 F= -.10361311E+04 E0= -.10361311E+04  d E =-.101693E-07
  in kB       5.78692     4.39758     3.84677    -0.01037    -0.10447     0.33970
  largest force 222.8 meV/Å
point 3
DAV:  13    -0.103614621186E+04    0.14569E-05   -0.33768E-06  2072   0.627E-03
   1 F= -.10361462E+04 E0= -.10361462E+04  d E =-.570918E-08
  in kB       5.05904     5.09641     4.23327    -0.22767     0.06877    -0.11413
  largest force 115.8 meV/Å
point 4
DAV:  10    -0.103615097742E+04   -0.18799E-05   -0.94554E-06  2944   0.986E-03
   1 F= -.10361510E+04 E0= -.10361510E+04  d E =-.112674E-07
  in kB       4.81097     4.57358     4.74005    -0.12195     0.10525     0.03179
  largest force 56.9 meV/Å
point 5
DAV:   9    -0.103615398722E+04   -0.21184E-05   -0.50100E-06  2496   0.120E-02
   1 F= -.10361540E+04 E0= -.10361540E+04  d E =-.662637E-08
  in kB       4.97024     4.49273     4.74983    -0.05372     0.00219     0.07093
  largest force 47.6 meV/Å
point 6
DAV:   9    -0.103616172142E+04    0.12523E-05   -0.80518E-06  3216   0.147E-02
   1 F= -.10361617E+04 E0= -.10361617E+04  d E =-.591252E-08
  in kB       5.26384     4.40235     4.63822    -0.03271    -0.10527     0.05892
  largest force 57.3 meV/Å
point 7
DAV:  13    -0.103616990009E+04    0.17661E-06   -0.41572E-06  2200   0.918E-03
   1 F= -.10361699E+04 E0= -.10361699E+04  d E =-.899243E-08
  in kB       5.45884     4.46106     4.51668    -0.19085    -0.08303     0.10731
  largest force 96.7 meV/Å
point 8
DAV:  11    -0.103617383794E+04    0.15730E-06   -0.22086E-06  1880   0.828E-03
   1 F= -.10361738E+04 E0= -.10361738E+04  d E =-.755573E-08
  in kB       4.68933     4.89619     4.60490    -0.04349    -0.05125     0.05498
  largest force 57.9 meV/Å
point 9
DAV:   8    -0.103617573607E+04    0.38943E-06   -0.32348E-06  2304   0.720E-03
   1 F= -.10361757E+04 E0= -.10361757E+04  d E =-.375409E-08
  in kB       4.73055     4.65451     4.64746     0.03776    -0.04087    -0.02661
  largest force 36.5 meV/Å
point 10
DAV:   7    -0.103617660063E+04    0.42433E-06   -0.10759E-05  3008   0.101E-02
   1 F= -.10361766E+04 E0= -.10361766E+04  d E =-.483016E-08
  in kB       4.81933     4.63372     4.65755    -0.02564    -0.01725    -0.00777
  largest force 8.3 meV/Å
```

The last point's cell, positions and forces are:

```
  volume of cell :     1277.58
      direct lattice vectors                 reciprocal lattice vectors
     7.846668466  0.036689508 -0.012271326     0.127417924  0.008699924  0.010219090
    -0.728401813 10.560404018  0.091664950    -0.000424129  0.094564001  0.011531203
    -1.106434305 -1.882666192 15.398495338     0.000104066 -0.000555992  0.064880910

 POSITION                                       TOTAL-FORCE (eV/Angst)
 -----------------------------------------------------------------------------------
     -0.78506      3.36993     11.99658        -0.004214      0.002928     -0.001228
      2.21569      9.52098      3.44717         0.004178     -0.000577      0.000701
      2.64133      3.61834     11.92922        -0.004357     -0.002960     -0.000530
      5.96855      9.47163      3.43293         0.002537     -0.000776      0.000378
      4.72128      7.04648     11.21933        -0.001263     -0.000358     -0.000051
      4.90713      1.87819      5.99469        -0.000053      0.000277     -0.000207
      2.16493      7.90061      2.66061         0.000586      0.000540      0.000111
      6.80263      0.62267      2.81261         0.000168      0.001154     -0.000166
      2.18906      9.12688      5.19652         0.000093      0.000112     -0.000114
      0.87569      7.04591     11.16524         0.000960     -0.000215      0.000690
      0.95713      1.68518      5.83928         0.000160      0.000428     -0.000473
      5.94034      8.49511      1.91181         0.000603     -0.000641     -0.000528
      3.12482      0.56714      2.60933         0.000125      0.000428     -0.000160
      5.83751      8.85204      5.09808         0.000382     -0.000532      0.000798
      0.09857      6.83646      1.45996         0.000059      0.000862      0.000589
      6.94234      3.19879      6.87455         0.000920     -0.000068     -0.000096
      0.21848     -0.30687     12.95314         0.003716     -0.002672      0.000525
     -1.15695      8.62465     10.68180         0.001065      0.001918      0.001355
      4.84150      5.76184     13.48900         0.000063     -0.000770     -0.000711
      4.93890      1.52586      9.74549         0.000936      0.000734      0.000526
      4.82170     -0.63741      6.72056        -0.000215     -0.000246      0.000360
      6.55256      0.15677      0.20348        -0.000036      0.000078     -0.000821
      4.92834      4.97153      9.60744         0.000207      0.000377      0.000646
      0.93422      2.09560     15.05354        -0.000167      0.000402     -0.001601
      2.42249      6.49841      5.07303         0.000843     -0.000072      0.000249
      4.92592      2.36314      3.41521         0.000481     -0.000150     -0.000250
      4.05878      6.78064      1.34266        -0.000120      0.000126     -0.000129
      2.84955      3.13960      6.88131         0.000082     -0.000513     -0.000184
      4.34805      0.66611     12.75833        -0.001352      0.005812      0.001918
      2.80613      8.63003     10.65845         0.001553     -0.000884      0.000906
      0.85076      6.24843     13.63099         0.000734     -0.000903      0.000718
      1.10295      1.05124      9.64923        -0.001118      0.002541     -0.000025
      0.06362      9.65289      6.63160         0.000192     -0.000340      0.000121
      3.79260      0.51605      0.05829        -0.001671      0.000320     -0.000887
      0.91598      5.31607      9.21970         0.000446     -0.000073     -0.000421
      4.81005      2.50744     14.85350        -0.000125     -0.002789     -0.004116
      5.19244      6.31447      5.37862         0.000366     -0.000201      0.000779
      1.03914      2.15328      3.21127         0.000552     -0.000149      0.000199
      4.83132      3.24839     12.03763         0.001360     -0.006550      0.004998
     -0.66717      3.96998     13.88305        -0.005151      0.001203     -0.000074
     -0.64789      3.12007     10.01635        -0.005987     -0.001005     -0.003539
      1.01756      2.24047     12.20824         0.000567      0.001871      0.001501
      2.49600      4.03599     13.87143        -0.001171      0.000864     -0.000133
      2.62968      3.23462      9.97723         0.003063      0.000470     -0.001623
 -----------------------------------------------------------------------------------
    total drift:                               -0.006083      0.001864     -0.001917
```

The levels, in eV, are:

```
on the mesh  k = 0.0000 0.5000 0.5000  highest filled 4.9026  lowest empty 5.2145
on the mesh  k = 0.0000 0.0000 0.0000  highest filled 4.8666  lowest empty 5.1217
at an edge   k = 0.0000 0.5000 0.5000  highest filled 4.9026  lowest empty 5.2145
at an edge   k = 0.0000 0.0000 0.0000  highest filled 4.8666  lowest empty 5.1217
```

The gap is 5.1217 − 4.9026 = 0.2191 eV.

At a target of 1.50 GPa the points were:

```
point 1
DAV:  11    -0.103574815582E+04   -0.15640E-06   -0.92850E-06  3128   0.115E-02
   1 F= -.10357482E+04 E0= -.10357482E+04  d E =-.475544E-05
  in kB      13.54404    15.54080    16.32447    -0.44570     0.34024     0.66354
  largest force 303.3 meV/Å
point 2
DAV:  13    -0.103585583693E+04    0.11081E-05   -0.52076E-06  2528   0.126E-02
   1 F= -.10358558E+04 E0= -.10358558E+04  d E =-.282094E-08
  in kB      15.90227    14.45956    13.57369     0.15213    -0.12131     0.16243
  largest force 184.5 meV/Å
point 3
DAV:  11    -0.103586191258E+04    0.19246E-06   -0.21354E-05  3840   0.140E-02
   1 F= -.10358619E+04 E0= -.10358619E+04  d E =-.870711E-08
  in kB      14.69756    14.83850    14.46251    -0.10119     0.11204    -0.11375
  largest force 55.4 meV/Å
point 4
DAV:  11    -0.103585660943E+04   -0.49706E-06   -0.15983E-06  1792   0.803E-03
   1 F= -.10358566E+04 E0= -.10358566E+04  d E =-.153592E-07
  in kB      14.84652    14.59552    14.70997    -0.02021     0.06051     0.04760
  largest force 40.0 meV/Å
point 5
DAV:   8    -0.103586085510E+04    0.20447E-06   -0.24195E-06  2128   0.495E-03
   1 F= -.10358609E+04 E0= -.10358609E+04  d E =-.150625E-07
  in kB      14.92870    14.68531    14.65616     0.00362    -0.00560     0.05501
  largest force 23.4 meV/Å
point 6
DAV:   8    -0.103586382205E+04   -0.63479E-07   -0.30422E-06  2240   0.557E-03
   1 F= -.10358638E+04 E0= -.10358638E+04  d E =-.114183E-07
  in kB      14.89100    14.65955    14.55317    -0.05143    -0.01753     0.00208
  largest force 18.3 meV/Å
point 7
DAV:   8    -0.103586495268E+04   -0.65211E-07   -0.44639E-06  2440   0.646E-03
   1 F= -.10358650E+04 E0= -.10358650E+04  d E =-.155443E-07
  in kB      14.81720    14.65300    14.61536    -0.01247    -0.01379     0.00086
  largest force 10.1 meV/Å
point 8
DAV:   7    -0.103586507329E+04   -0.78438E-07   -0.35357E-06  2088   0.637E-03
   1 F= -.10358651E+04 E0= -.10358651E+04  d E =-.181972E-07
  in kB      14.80554    14.66324    14.65446    -0.01885     0.00455    -0.00387
  largest force 3.9 meV/Å
```

The last point's cell, positions and forces are:

```
  volume of cell :     1226.59
      direct lattice vectors                 reciprocal lattice vectors
     7.779267327  0.092901840 -0.047516864     0.128520639  0.007780714  0.010927660
    -0.647025137 10.412695048  0.195639161    -0.001077836  0.095767127  0.010778628
    -1.180774187 -1.713617577 15.107261771     0.000418194 -0.001215712  0.066088120

 POSITION                                       TOTAL-FORCE (eV/Angst)
 -----------------------------------------------------------------------------------
     -0.76727      3.42767     11.82377         0.001978     -0.001930     -0.001289
      2.23832      9.46023      3.47131        -0.000328      0.002624      0.000532
      2.60764      3.75993     11.73028         0.002307     -0.003080     -0.000570
      5.99231      9.41538      3.45887        -0.002004      0.001258      0.000022
      4.63806      7.12982     11.03782         0.000040     -0.000793     -0.000398
      4.87403      1.95767      5.83649        -0.000328      0.000034     -0.000039
      2.19021      7.83173      2.70492        -0.000034     -0.000919      0.000068
      6.73269      0.70140      2.70332         0.000257     -0.000158      0.000821
      2.23556      9.07165      5.21816         0.000347      0.000896      0.000545
      0.80163      7.10642     10.98958        -0.000278      0.001108      0.000574
      0.94411      1.69917      5.72495        -0.000121     -0.000170     -0.000283
      5.95768      8.41111      1.95786        -0.000149     -0.000722      0.000323
      3.07138      0.64042      2.51120        -0.000206      0.000189      0.000382
      5.86039      8.79345      5.11834        -0.000096     -0.000329     -0.000387
      0.15165      6.66702      1.56831        -0.000397     -0.001261     -0.000212
      6.89153      3.30189      6.69532         0.000281     -0.000108     -0.000019
      0.03952     -0.20042     12.74180         0.000832     -0.001764     -0.000173
     -1.22376      8.68951     10.52746        -0.000315      0.000512      0.000330
      4.78530      5.85652     13.29631         0.000596      0.000265     -0.000228
      4.91283      1.64878      9.55387         0.000438      0.000228     -0.000671
      4.78176     -0.53382      6.62325        -0.000327      0.000051      0.000265
      6.51351      0.17699      0.11667         0.000235     -0.000127     -0.001219
      4.87230      5.09221      9.40022         0.000428     -0.000237      0.000076
      0.93622      2.16134     14.87440         0.000396      0.000312     -0.000819
      2.43009      6.45988      5.11592        -0.000187      0.000138     -0.000320
      4.86206      2.45684      3.26478        -0.000442     -0.000125     -0.000056
      4.08305      6.68910      1.42656         0.000058      0.000716      0.000282
      2.81593      3.18477      6.73109        -0.000159     -0.000132     -0.000054
      4.00228      0.80163     12.53712         0.000763      0.001123      0.001207
      2.71740      8.70940     10.49884        -0.000188      0.000595      0.000115
      0.80401      6.31265     13.44472         0.000067     -0.000684     -0.000016
      1.10660      1.14377      9.47291        -0.000115      0.000287      0.000650
      0.13383      9.54604      6.68209        -0.000108      0.000110     -0.000015
      2.56446     -1.25923     15.08158        -0.000913      0.000186      0.000437
      0.88021      5.41914      9.01936         0.000033     -0.000978     -0.000179
      4.76439      2.57834     14.63677        -0.001680     -0.001132     -0.000709
      5.20203      6.26272      5.37296        -0.000080      0.000009     -0.000869
      0.99805      2.21573      3.11761        -0.000414      0.001107     -0.000630
      4.78650      3.35888     11.83138        -0.000207     -0.000773      0.001938
     -0.66648      4.01983     13.70532         0.000513      0.000721     -0.000321
     -0.64241      3.20185      9.84611        -0.001094     -0.000172      0.000126
      1.06614      2.29112     12.03682         0.000048      0.002370      0.001111
      2.47054      4.12320     13.68810        -0.001164      0.001041     -0.000658
      2.59823      3.34999      9.78758         0.001712     -0.000286      0.000329
 -----------------------------------------------------------------------------------
    total drift:                               -0.003797      0.003976     -0.000326
```

The levels, in eV, are:

```
on the mesh  k = 0.0000 0.5000 0.5000  highest filled 5.3581  lowest empty 5.6400
on the mesh  k = 0.0000 0.0000 0.0000  highest filled 5.3117  lowest empty 5.5668
at an edge   k = 0.0000 0.5000 0.5000  highest filled 5.3579  lowest empty 5.6399
at an edge   k = 0.0000 0.0000 0.0000  highest filled 5.3115  lowest empty 5.5667
```

The gap is 5.5667 − 5.3581 = 0.2086 eV.

At a target of 2.00 GPa the points were:

```
point 1
DAV:  15    -0.103550949247E+04    0.33677E-06   -0.17345E-06  2032   0.522E-03
   1 F= -.10355095E+04 E0= -.10355095E+04  d E =-.276101E-05
  in kB      18.60736    20.38662    21.49555    -0.38153     0.30016     0.64961
  largest force 326.0 meV/Å
point 2
DAV:  13    -0.103565629449E+04    0.20577E-05   -0.10411E-05  3200   0.154E-02
   1 F= -.10356563E+04 E0= -.10356563E+04  d E =-.518126E-08
  in kB      20.52564    19.59153    18.44540     0.14179    -0.01354     0.11649
  largest force 145.1 meV/Å
point 3
DAV:  11    -0.103565140430E+04    0.58794E-06   -0.51840E-06  2368   0.111E-02
   1 F= -.10356514E+04 E0= -.10356514E+04  d E =-.818206E-08
  in kB      19.83465    19.87524    19.53138    -0.08871     0.02562    -0.03467
  largest force 47.8 meV/Å
point 4
DAV:   9    -0.103565095020E+04   -0.18918E-05   -0.33581E-06  2104   0.853E-03
   1 F= -.10356510E+04 E0= -.10356510E+04  d E =-.173158E-07
  in kB      19.83001    19.61609    19.70650     0.01458     0.04202     0.02824
  largest force 35.0 meV/Å
point 5
DAV:   7    -0.103565554090E+04   -0.17254E-05   -0.21639E-05  3736   0.135E-02
   1 F= -.10356555E+04 E0= -.10356555E+04  d E =-.208070E-07
  in kB      19.84210    19.67950    19.61348     0.01515     0.03870     0.02159
  largest force 14.6 meV/Å
point 6
DAV:   8    -0.103565580478E+04   -0.76839E-06   -0.26704E-06  2136   0.537E-03
   1 F= -.10356558E+04 E0= -.10356558E+04  d E =-.204778E-07
  in kB      19.84471    19.61637    19.61426    -0.02146    -0.00469     0.00847
  largest force 9.6 meV/Å
```

The last point's cell, positions and forces are:

```
  volume of cell :     1207.44
      direct lattice vectors                 reciprocal lattice vectors
     7.755870582  0.106174322 -0.054557587     0.128909102  0.007563415  0.011095611
    -0.627581125 10.355491451  0.232347843    -0.001243849  0.096256171  0.010499017
    -1.193693130 -1.650839917 14.993666298     0.000488338 -0.001464103  0.066572505

 POSITION                                       TOTAL-FORCE (eV/Angst)
 -----------------------------------------------------------------------------------
     -0.76190      3.45459     11.75358         0.000872      0.001709     -0.001316
      2.23936      9.43505      3.47930        -0.000815     -0.001486      0.000242
      2.59892      3.80011     11.65579        -0.000746      0.009602     -0.000046
      5.99431      9.38708      3.47220        -0.001031     -0.000189     -0.002128
      4.61267      7.14911     10.97177         0.000173     -0.001045     -0.000389
      4.86861      1.97920      5.77888         0.001367      0.000424      0.001760
      2.18779      7.80361      2.72060        -0.000645      0.001557      0.001161
      6.71392      0.72502      2.66865        -0.000048      0.000866     -0.000576
      2.24510      9.04753      5.22479         0.001197     -0.000479     -0.000401
      0.78077      7.12001     10.92242         0.000962     -0.002046     -0.001367
      0.94267      1.69704      5.68283        -0.000391      0.000505      0.001255
      5.95630      8.37158      1.97959         0.001597      0.001383     -0.000346
      3.05776      0.66714      2.47631        -0.000321     -0.001349      0.000039
      5.86072      8.76148      5.12804         0.000371     -0.000289      0.000289
      0.16104      6.60186      1.61023        -0.000024      0.000794      0.001191
      6.87986      3.33152      6.63043        -0.001659     -0.001936     -0.001201
      0.00834     -0.16238     12.65870         0.001593      0.002277      0.000015
     -1.24027      8.70437     10.46774         0.000243     -0.001177      0.000490
      4.76840      5.88490     13.22719         0.000024      0.001046      0.000554
      4.90374      1.68750      9.48318         0.003051      0.000378      0.003080
      4.76967     -0.50217      6.58976         0.000052     -0.000642     -0.000948
      6.50913      0.17847      0.09154        -0.000748      0.001134      0.000334
      4.85470      5.12964      9.32159        -0.000900      0.002384     -0.000543
      0.93878      2.18206     14.80016        -0.002010      0.001826      0.000179
      2.42001      6.44190      5.12961         0.001674      0.001573     -0.001173
      4.84651      2.48718      3.21255        -0.001109      0.001578     -0.000901
      4.08066      6.65145      1.45824         0.000699     -0.004233     -0.000142
      2.80884      3.19204      6.67458         0.001402     -0.000053     -0.000013
      3.93566      0.84429     12.44774         0.005066     -0.001817      0.000538
      2.69236      8.72662     10.44024        -0.000492     -0.001218     -0.000332
      0.79230      6.33268     13.37432        -0.001651     -0.001773      0.001519
      1.10450      1.17817      9.40338         0.000931     -0.002127      0.000397
      0.15075      9.49805      6.69897        -0.000095      0.000425     -0.000321
      2.54525     -1.21735     14.94171        -0.000900      0.000146      0.000789
      0.87341      5.45359      8.94014        -0.000582      0.002321      0.001092
      4.75520      2.60198     14.55614         0.001375     -0.000465     -0.002024
      5.19268      6.23433      5.35953        -0.000019      0.000139      0.001372
      0.98919      2.23794      3.08608        -0.000044      0.000562      0.000065
      4.77360      3.39517     11.75543         0.001699     -0.003773     -0.007179
     -0.66564      4.03824     13.63706        -0.004347     -0.001963      0.001905
     -0.63945      3.23517      9.77614         0.001629     -0.000993      0.003414
      1.07513      2.31661     11.96594        -0.006957     -0.004179     -0.002296
      2.46478      4.15032     13.61766         0.007742     -0.002341     -0.001130
      2.58940      3.38676      9.71422        -0.008184      0.002947      0.003093
 -----------------------------------------------------------------------------------
    total drift:                               -0.000607     -0.002435     -0.000220
```

The levels, in eV, are:

```
on the mesh  k = 0.0000 0.5000 0.5000  highest filled 5.5349  lowest empty 5.8101
on the mesh  k = 0.0000 0.0000 0.0000  highest filled 5.4876  lowest empty 5.7432
at an edge   k = 0.0000 0.5000 0.5000  highest filled 5.5348  lowest empty 5.8102
at an edge   k = 0.0000 0.0000 0.0000  highest filled 5.4875  lowest empty 5.7433
```

The gap is 5.7432 − 5.5349 = 0.2083 eV.

Together, the points are:

| pressure (GPa) | volume (Å³/atom) | energy (meV/atom) | a, b, c (Å) | space group | gap (eV) | Al–N (Å) | Al–Te (Å) | Ta–N (Å) | Ta–Te (Å) |
| --- | --- | --- | --- | --- | --- | --- | --- | --- | --- |
| 0.000 | 29.815 | 0.00 | 7.8805, 10.6799, 15.7946 | P1 | 0.229 | 1.7947 | 2.6377 | 2.0898 | 2.8846 |
| 0.500 | 29.036 | 1.19 | 7.8468, 10.5859, 15.5526 | P1 | 0.219 | 1.7933 | 2.6321 | 2.0888 | 2.8791 |
| 1.502 | 27.877 | 8.27 | 7.7800, 10.4346, 15.2499 | P1 | 0.209 | 1.7902 | 2.6216 | 2.0899 | 2.8706 |
| 2.001 | 27.442 | 13.03 | 7.7568, 10.3771, 15.1314 | P1 | 0.208 | 1.7889 | 2.6171 | 2.0890 | 2.8661 |

By 2.00 GPa the crystal's lengths have changed by -2.73% on average, and its mean bond lengths by -0.33% for Al–N, -0.78% for Al–Te, -0.04% for Ta–N and -0.64% for Ta–Te. The columns of bonds follow the same pairs of atoms at every pressure, those that at rest are within 1.2 times an atom's nearest distance and under 1 Å longer than the sum of the covalent radii, or else under 1.1 times that sum, counting only a cation's distances to anions. No kind of bond shortens nearly as much as the cell, so the volume is lost largely by bending or from the spaces between the polyhedra.

The Birch–Murnaghan equation of third order is P = (3K/2)(x⁷ − x⁵)[1 + (3/4)(K′ − 4)(x² − 1)], with x = (V₀/V)^(1/3). With V₀ held at 29.815 Å³/atom, a fit to 4 points gives K = 16.5 ± 0.5 GPa and K′ = 9.58 ± 0.87, where the error bars are the standard errors of the fit. It returns the pressures 0.000 0.494 1.509 1.996 GPa, and misses none by more than 0.007. A single crystal under pressure has the same stress everywhere, so K should equal Reuss's bound from the elastic tensor, which is 16.9 GPa.

The parabola through the three points nearest to zero pressure gives the gap a slope of -21.6 ± 0.7 meV/GPa. Against the logarithm of the volume the slope, which is the gap's deformation potential, is +0.39 ± 0.05 eV. The error bar is the largest change as further points join the fit.

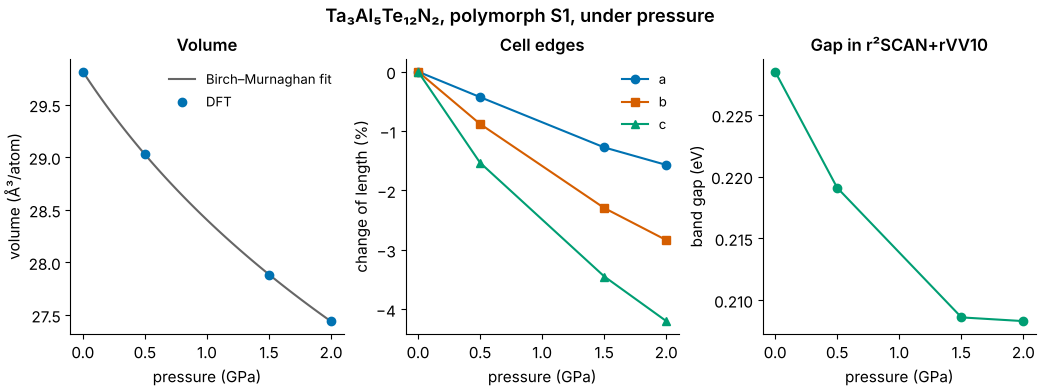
The volume of polymorph S1 against pressure (left), and the change in its cell's edges (middle) and its gap in DFT (right). That is the conventional P1 cell of these runs, whose a, b and c at rest are 7.88, 10.68 and 15.79 Å. At 2.00 GPa the volume is 8.0% smaller than at rest.

### As a strained film

The (0 0 1) planes are the lattice's most widely spaced, with the normal (0.00, 0.00, 1.00), and are the one orientation tried for a film. That plane is stretched or squeezed equally in all directions, as a substrate would hold it, with a positive misfit for a stretch, while the atoms, the thickness and the tilt of the cell's third axis relax. The cell is bulk crystal, with no surface or interface.

At a misfit of -2.0% the points were:

```
point 1
DAV:  11    -0.103599273036E+04    0.64021E-06   -0.10674E-05  3088   0.123E-02
   1 F= -.10359927E+04 E0= -.10359927E+04  d E =-.332446E-04
  in kB      15.14200     3.02268     0.43094     2.43198     0.49838     0.11604
  largest force 318.5 meV/Å
point 2
DAV:  10    -0.103603987931E+04   -0.10596E-05   -0.92671E-06  3096   0.986E-03
   1 F= -.10360399E+04 E0= -.10360399E+04  d E =-.953786E-08
  in kB      16.22008     4.07147    -1.43115     2.09890     0.00117     0.13615
  largest force 157.8 meV/Å
point 3
DAV:  11    -0.103604527887E+04   -0.69402E-06   -0.24332E-06  2096   0.536E-03
   1 F= -.10360453E+04 E0= -.10360453E+04  d E =-.861536E-08
  in kB      16.68179     4.90491    -0.37854     1.80788     0.07408    -0.01704
  largest force 51.9 meV/Å
point 4
DAV:   8    -0.103604698334E+04   -0.56284E-06   -0.21021E-05  3912   0.152E-02
   1 F= -.10360470E+04 E0= -.10360470E+04  d E =-.187866E-07
  in kB      16.58237     4.77869    -0.10775     1.76613     0.04032     0.00821
  largest force 28.6 meV/Å
point 5
DAV:   8    -0.103604750427E+04    0.35289E-06   -0.26129E-06  2056   0.554E-03
   1 F= -.10360475E+04 E0= -.10360475E+04  d E =-.117475E-07
  in kB      16.68557     4.77384    -0.28450     1.76974     0.00686     0.02273
  largest force 10.9 meV/Å
point 6
DAV:  10    -0.103604771982E+04    0.16279E-05   -0.72558E-06  2568   0.867E-03
   1 F= -.10360477E+04 E0= -.10360477E+04  d E =-.887831E-08
  in kB      16.81691     4.80284    -0.43452     1.76223    -0.02957     0.03840
  largest force 11.9 meV/Å
point 7
DAV:   7    -0.103604779279E+04   -0.22264E-06   -0.17847E-06  1896   0.441E-03
   1 F= -.10360478E+04 E0= -.10360478E+04  d E =-.878735E-08
  in kB      16.82532     4.81082    -0.43650     1.72056     0.00654     0.01796
  largest force 4.5 meV/Å
```

The last point's cell, positions and forces are:

```
  volume of cell :     1282.26
      direct lattice vectors                 reciprocal lattice vectors
     7.722832338  0.002021392 -0.024890815     0.129516517  0.009490210  0.010185724
    -0.763480415 10.438247368 -0.017459407     0.000014086  0.095822880  0.012152370
    -1.103634964 -2.018002944 15.913472001     0.000202597  0.000119976  0.062869103

 POSITION                                       TOTAL-FORCE (eV/Angst)
 -----------------------------------------------------------------------------------
     -0.75124      3.20165     12.31488         0.002533     -0.001580      0.000709
      2.12103      9.34072      3.47650        -0.001377      0.002010     -0.000625
      2.60042      3.46923     12.24113         0.000131      0.002324      0.003017
      5.82617      9.28999      3.41977         0.000161     -0.001030     -0.000574
      4.59802      6.83162     11.54316        -0.000633     -0.000249     -0.000380
      4.81593      1.74845      6.23481         0.000117      0.000409      0.000793
      2.09478      7.76231      2.60801        -0.001268     -0.000075     -0.000112
      6.67404      0.58050      2.96295        -0.000003     -0.000980      0.000348
      2.08885      8.88666      5.21017        -0.000341      0.000211      0.000280
      0.83006      6.85267     11.50791         0.000530     -0.001298     -0.001613
      0.93470      1.61743      6.06546        -0.000101      0.000546      0.000341
      5.79585      8.37613      1.85920         0.000361      0.001877      0.000380
      3.04523      0.53786      2.80918        -0.000204      0.000756     -0.000834
      5.69765      8.64494      5.07837        -0.000181      0.001132     -0.000715
      0.06528      6.79875      1.28791         0.000406      0.000460      0.000634
      6.82316      3.07069      7.15184         0.000141     -0.000427     -0.000964
      0.06345     -0.48875     13.29226         0.000381      0.001185     -0.002992
     -1.18539      8.39178     10.89657         0.001248      0.000873      0.001809
      4.76334      5.57518     13.81843        -0.000842      0.000319      0.000011
      4.87575      1.35222     10.03282         0.000153     -0.000904      0.000676
      4.73588     -0.78814      6.88026        -0.000069      0.000885     -0.001301
      6.38706      0.21700      0.32527         0.000020     -0.000631      0.000803
      4.85549      4.79323      9.91734        -0.001160      0.001217      0.000735
      0.88321      1.91829     15.39847        -0.001775      0.000617      0.001351
      2.32627      6.25980      4.96354         0.000031      0.000315     -0.000537
      4.83183      2.30468      3.66433        -0.000190      0.000584     -0.000659
      3.95055      6.67777      1.21434         0.000277     -0.000323     -0.001605
      2.80731      3.03909      7.16821         0.000562     -0.000027     -0.000154
      3.96227      0.44685     13.16461         0.002233     -0.002776      0.002755
      2.72853      8.46768     10.92087         0.000075     -0.000645      0.000525
      0.85337      6.10223     13.98272        -0.000590      0.000992      0.000949
      1.08201      0.88370      9.93865         0.000792     -0.002551      0.000235
      0.00527      9.44389      6.67973         0.000004      0.000582     -0.001266
      3.63140      0.57485      0.24906         0.001311      0.000243      0.001762
      0.92818      5.17193      9.52827        -0.000378     -0.000231      0.001117
      4.71016      2.30960     15.17906         0.000735     -0.000244     -0.003362
      5.08846      6.10538      5.34814         0.000143      0.000423     -0.000820
      1.00742      2.14629      3.43903         0.000239      0.000459     -0.000415
      4.74892      2.99975     12.35841         0.000446     -0.001441      0.000590
     -0.65679      3.80448     14.19198        -0.001466     -0.000857     -0.001728
     -0.62455      2.97034     10.33867         0.000940      0.001174      0.003802
      1.04618      2.01558     12.54777        -0.003036     -0.001793     -0.002049
      2.45025      3.84728     14.19698         0.001918     -0.001867     -0.000849
      2.59603      3.06514     10.29487        -0.002272      0.000336     -0.000067
 -----------------------------------------------------------------------------------
    total drift:                                0.000153      0.000762      0.000362
```

The levels, in eV, are:

```
on the mesh  k = 0.0000 0.5000 0.5000  highest filled 4.8461  lowest empty 5.1440
on the mesh  k = 0.0000 0.0000 0.0000  highest filled 4.8248  lowest empty 5.0614
at an edge   k = 0.0000 0.5000 0.5000  highest filled 4.8462  lowest empty 5.1440
at an edge   k = 0.0000 0.0000 0.0000  highest filled 4.8248  lowest empty 5.0614
```

The gap is 5.0614 − 4.8462 = 0.2152 eV.

At a misfit of +2.0% the points were:

```
point 1
DAV:  14    -0.103598448750E+04    0.10265E-05   -0.11319E-05  3296   0.929E-03
   1 F= -.10359845E+04 E0= -.10359845E+04  d E =-.601952E-06
  in kB     -13.28169    -2.70505     0.35074    -0.84367    -1.06010     0.05463
  largest force 409.7 meV/Å
point 2
DAV:  14    -0.103602734194E+04   -0.36793E-06   -0.99613E-06  3128   0.858E-03
   1 F= -.10360273E+04 E0= -.10360273E+04  d E =-.624503E-05
  in kB     -17.85650    -5.31086     0.58376    -0.92940     0.74331     0.15673
  largest force 371.4 meV/Å
point 3
DAV:  11    -0.103604943726E+04    0.15995E-05   -0.58355E-06  2464   0.905E-03
   1 F= -.10360494E+04 E0= -.10360494E+04  d E =-.731501E-06
  in kB     -16.76155    -4.94009    -0.66499    -0.71185    -0.05049    -0.23992
  largest force 77.9 meV/Å
point 4
DAV:   9    -0.103605133523E+04   -0.61698E-06   -0.17507E-05  3288   0.127E-02
   1 F= -.10360513E+04 E0= -.10360513E+04  d E =-.514756E-06
  in kB     -16.59872    -4.84609    -0.38775    -1.01754    -0.16648     0.01179
  largest force 57.3 meV/Å
point 5
DAV:  11    -0.103605178894E+04   -0.21255E-06   -0.11405E-06  1800   0.769E-03
   1 F= -.10360518E+04 E0= -.10360518E+04  d E =-.492082E-06
  in kB     -16.71545    -4.64821    -0.04436    -0.89112     0.07977     0.00993
  largest force 47.4 meV/Å
point 6
DAV:   8    -0.103605337892E+04   -0.55744E-06   -0.60750E-06  2584   0.121E-02
   1 F= -.10360534E+04 E0= -.10360534E+04  d E =-.511625E-06
  in kB     -16.91121    -5.00280    -0.29720    -0.79805     0.00594    -0.00714
  largest force 21.0 meV/Å
point 7
DAV:   8    -0.103605356820E+04    0.10258E-05   -0.89572E-07  1936   0.601E-03
   1 F= -.10360536E+04 E0= -.10360536E+04  d E =-.340393E-06
  in kB     -16.82350    -4.95280    -0.34116    -0.90707    -0.01439    -0.00731
  largest force 8.9 meV/Å
```

The last point's cell, positions and forces are:

```
  volume of cell :     1340.82
      direct lattice vectors                 reciprocal lattice vectors
     8.038132713  0.002198661  0.008472106     0.124394019  0.009081120  0.009961859
    -0.794541165 10.864257100  0.017722657    -0.000038071  0.092022200  0.012239472
    -1.080112564 -2.041922523 15.348789970    -0.000068618 -0.000111267  0.065132085

 POSITION                                       TOTAL-FORCE (eV/Angst)
 -----------------------------------------------------------------------------------
     -0.83208      3.39002     11.93077        -0.001780      0.003895     -0.001903
      2.25544      9.75527      3.35238         0.001859     -0.001806     -0.005999
      2.70855      3.53868     11.88844         0.003954      0.004482     -0.000893
      6.05447      9.71170      3.34337        -0.000070     -0.000685      0.000593
      4.91708      7.09376     11.15147         0.002405      0.001874     -0.002018
      5.01265      1.87180      5.96654        -0.000001      0.000415      0.000850
      2.18969      8.11840      2.59856         0.000716     -0.000448     -0.000913
      6.96190      0.55650      2.78298         0.000668      0.000605     -0.001273
      2.21359      9.39840      5.11289        -0.000300      0.000130      0.000740
      0.97535      7.11348     11.09577        -0.002300      0.000882     -0.001431
      0.97356      1.68798      5.78457        -0.000087     -0.000017      0.000253
      6.03490      8.71805      1.83299         0.000653      0.000388     -0.000462
      3.21796      0.48954      2.56008        -0.000436      0.001327     -0.000662
      5.92819      9.11489      5.01909         0.000750     -0.000355      0.000263
      0.06043      7.11139      1.41909         0.000060      0.000702      0.000157
      7.10200      3.15865      6.82268        -0.000118      0.000265      0.000212
      0.38454     -0.28721     12.97388         0.000945     -0.001661      0.002654
     -1.08164      8.71085     10.69637        -0.003192      0.000661     -0.000839
      4.96747      5.74538     13.40983        -0.000209      0.000729      0.001552
      5.01633      1.49685      9.70999         0.001947      0.001596      0.000934
      4.94368     -0.65324      6.68400        -0.000291     -0.000448      0.000732
      6.67925      0.07737      0.17502         0.002878     -0.000276      0.001247
      5.03979      4.94441      9.58180         0.000266     -0.003480     -0.000603
      0.94346      2.14310     15.00433         0.000426      0.003857     -0.000829
      2.49554      6.75767      5.05540         0.000611     -0.000231      0.000064
      5.04750      2.28137      3.37265        -0.000364      0.001252      0.001541
      4.12078      6.99666      1.30546         0.000669     -0.000218      0.000441
      2.90804      3.13385      6.81361         0.000501     -0.000249     -0.000127
      4.69686      0.65643     12.68690        -0.000910     -0.001186      0.000714
      2.95947      8.65224     10.62752        -0.000310     -0.001400      0.002642
      0.89687      6.22805     13.54531         0.001486      0.001449     -0.000609
      1.07460      1.04975      9.61524        -0.002062     -0.006079      0.000685
      0.02703      9.94752      6.48959         0.000401     -0.000389      0.000524
      2.84057     -1.54046     15.35046        -0.005515      0.002097     -0.005035
      0.93471      5.29072      9.20744         0.000289      0.003304      0.000680
      4.93737      2.52619     14.80378        -0.000482      0.001237     -0.000766
      5.26987      6.57799      5.33919        -0.001616     -0.001803     -0.000095
      1.07608      2.06407      3.13749        -0.000251      0.000163      0.001300
      4.94818      3.23939     11.98736        -0.000580     -0.004460     -0.002411
     -0.70091      3.99528     13.81715         0.004299     -0.000571      0.001971
     -0.69575      3.12266      9.95616         0.007481      0.000168      0.002767
      0.97767      2.28075     12.15455         0.001373     -0.002573     -0.002721
      2.56585      4.03007     13.80811        -0.005750     -0.002122      0.002324
      2.67288      3.20657      9.93178        -0.008015     -0.001020      0.003750
 -----------------------------------------------------------------------------------
    total drift:                               -0.000337     -0.003255     -0.002884
```

The levels, in eV, are:

```
on the mesh  k = 0.0000 0.5000 0.5000  highest filled 4.4134  lowest empty 4.6796
on the mesh  k = 0.0000 0.0000 0.0000  highest filled 4.3882  lowest empty 4.5948
at an edge   k = 0.0000 0.5000 0.5000  highest filled 4.4134  lowest empty 4.6797
at an edge   k = 0.0000 0.0000 0.0000  highest filled 4.3882  lowest empty 4.5949
```

The gap is 4.5948 − 4.4134 = 0.1814 eV.

The stress that the unstrained cell keeps does work on any strain, which would favour one sign. So the strain energy is the energy less V₀ σ₀:ε, where ε is the whole strain of the relaxed cell. Together, the points are:

| misfit (%) | energy (meV/atom) | strain energy (meV/atom) | from the elastic tensor (meV/atom) | mean tension in the plane (GPa) | strain along the normal (%) | space group | gap (eV) |
| --- | --- | --- | --- | --- | --- | --- | --- |
| -2.0 | 4.12 | 4.05 | 4.11 | -1.108 | 1.78 | P1 | 0.215 |
| 0.0 | 0.00 | 0.00 | 0.00 | 0.000 | 0.00 | P1 | 0.229 |
| 2.0 | 3.99 | 4.06 | 4.11 | 1.064 | -1.76 | P1 | 0.181 |

The elastic tensor gives this plane a biaxial modulus M of 55.2 GPa, an energy of M e² per volume, and a strain along the normal of -0.89 e. The strain energies depart from that as the response stops being linear.

A strain can split a band edge or change which band it is, so the gap's slope is given for each side, from the unstrained point and the nearest other. For each 1% by which the misfit rises it is +7 meV when squeezed and -24 meV when stretched.

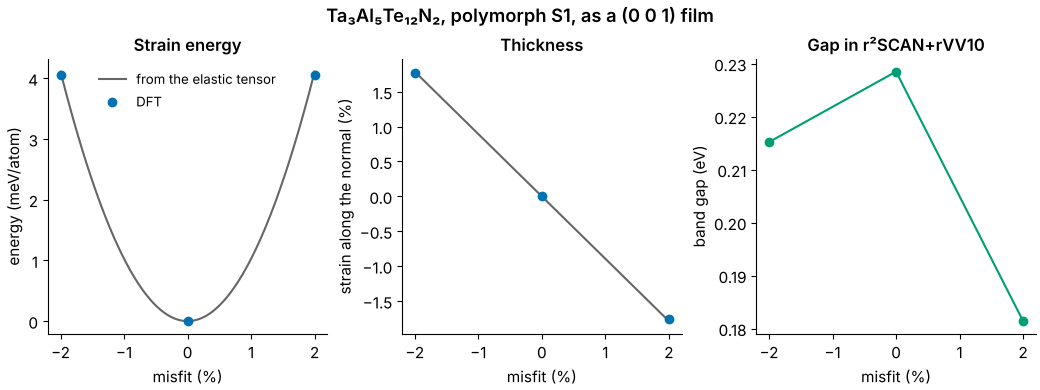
The strain energy of polymorph S1 when its (0 0 1) plane is stretched or squeezed equally in all directions (left), and its strain along the normal (middle) and its gap in DFT (right). The grey lines are what the elastic tensor predicts.

### How far to trust it

The error bars are those of the fits, and leave out the functional's error and the effect of temperature. These runs follow this polymorph alone, in its own cell and symmetry, so they would miss most transitions. These gaps are those of r²SCAN+rVV10, which are usually too small, so their changes mean more than their sizes.
